# Isotope shifts of the vibrations: K2Rb2AgHgAs6S18, polymorph F1

The nominal charges in K2Rb2AgHgAs6S18 are K +1, Rb +1, Ag +1, Hg +1, As +5 and S -2.

## Ordering F1-1 (P1)

It stands for 80% of the polymorph at 300 K. Its modes are its own, so what follows isn't averaged with other orderings.

The modes are from r²SCAN+rVV10, in our DFT code.

Changing an isotope changes the masses and leaves the force constants alone, so the shifts show which atoms each line belongs to. The dynamical matrix was built again from the force constants that were calculated for the vibrations at Γ, with each of the elements below in turn given another mass, and modes were paired by the overlap of their eigenvectors. A star marks a pair whose squared overlap is under 0.7, where the new mass mixes neighbouring modes and the shift means little. The masses are physical constants.

| Element | Usual mass (amu) | Substituted mass (amu) |
| --- | --- | --- |
| S | 32.060 | 33.968 |
| K | 39.098 | 40.962 |
| Rb | 85.468 | 86.909 |
| Ag | 107.868 | 108.905 |

| cm⁻¹ | Symmetry | S's share (%), and shift with ³⁴S (cm⁻¹) | K's share (%), and shift with ⁴¹K (cm⁻¹) | Rb's share (%), and shift with ⁸⁷Rb (cm⁻¹) | Ag's share (%), and shift with ¹⁰⁹Ag (cm⁻¹) |
| --- | --- | --- | --- | --- | --- |
| 18.2 | A | 29, -0.16 | 4, -0.02 | 19, -0.03 | 8, -0.01 |
| 22.6 | A | 20, -0.14 | 4, -0.02 | 9, -0.02 | 21, -0.02 |
| 24.0 | A | 36, -0.25 | 4, -0.02 | 17, -0.03 | 2, 0.00 |
| 24.9 | A | 36, -0.26 | 2, -0.01 | 14, -0.03 | 10, -0.01 |
| 26.3 | A | 27, -0.21 | 4, -0.03 | 24, -0.05 | 10, -0.01 |
| 28.7 | A | 31, -0.26 | 2, -0.01 | 23, -0.06 | 10, -0.01 |
| 29.7 | A | 24, -0.21 | 2, -0.02 | 21, -0.05 | 9, -0.01 |
| 30.7 | A | 21, -0.20 | 2, -0.02 | 16, -0.04 | 24, -0.03 |
| 31.6 | A | 34, -0.32 | 4, -0.03 | 28, -0.08 | 7, -0.01 |
| 32.6 | A | 24, -0.23 | 3, -0.02 | 8, -0.02 | 7, -0.01 |
| 35.3 | A | 31, -0.33 | 4, -0.03 | 20, -0.06 | 8, -0.01 |
| 36.0 | A | 31, -0.33 | 3, -0.02 | 22, -0.07 | 13, -0.02 |
| 36.7 | A | 34, -0.37 | 5, -0.04 | 13, -0.04 | 15, -0.03 |
| 38.7 | A | 19, -0.23 | 4, -0.03 | 27, -0.09 | 17, -0.03 |
| 39.7 | A | 28, -0.32 | 1, -0.01 | 23, -0.08 | 11, -0.02 |
| 41.4 | A | 29, -0.35 | 5, -0.05 | 29, -0.10 | 8, -0.02 |
| 41.9 | A | 25, -0.31 | 3, -0.03 | 28, -0.10 | 12, -0.02 |
| 42.5 | A | 28, -0.35 | 5, -0.05 | 12, -0.04 | 15, -0.03 |
| 43.3 | A | 23, -0.29 | 4, -0.04 | 14, -0.05 | 12, -0.02 |
| 44.7 | A | 27, -0.36 | 3, -0.03 | 29, -0.11 | 11, -0.02 |
| 45.8 | A | 38, -0.50 | 2, -0.02 | 10, -0.04 | 11, -0.03 |
| 48.1 | A | 30, -0.42 | 3, -0.04 | 14, -0.06 | 18, -0.04 |
| 48.5 | A | 32, -0.46 | 4, -0.04 | 6, -0.02 | 22, -0.05 |
| 49.6 | A | 28, -0.41 | 7, -0.08 | 16, -0.07 | 14, -0.03 |
| 50.4 | A | 29, -0.43 | 6, -0.07 | 30, -0.13 | 9, -0.02 |
| 51.1 | A | 36, -0.53 | 7, -0.08 | 12, -0.05 | 17, -0.04 |
| 51.9 | A | 33, -0.50 | 2, -0.02 | 24, -0.11 | 7, -0.02 |
| 53.7 | A | 26, -0.42 | 5, -0.07 | 32, -0.14 | 4, -0.01 |
| 54.3 | A | 33, -0.51 | 5, -0.07 | 23, -0.10 | 7, -0.02 |
| 55.1 | A | 33, -0.54 | 13, -0.16 | 23, -0.11 | 3, -0.01 |
| 58.0 | A | 31, -0.52 | 7, -0.09 | 27, -0.13 | 5, -0.01 |
| 58.9 | A | 33, -0.57 | 10, -0.14 | 4, -0.02 | 8, -0.02 |
| 59.5 | A | 30, -0.53 | 4, -0.06 | 33, -0.16 | 3, -0.01 |
| 60.5 | A | 36, -0.63 | 8, -0.15 | 10, -0.05 | 6, -0.02 |
| 60.8 | A | 36, -0.62 | 11, -0.14 | 18, -0.09 | 4, -0.01 |
| 62.7 | A | 42, -0.76 | 6, -0.10 | 14, -0.08 | 3, -0.01 |
| 63.9 | A | 26, -0.49 | 22, -0.32 | 25, -0.13 | 6, -0.02 |
| 65.6 | A | 38, -0.76 | 6, -0.10 | 18, -0.10 | 5, -0.02 |
| 66.9 | A | 34, -0.68 | 7, -0.09 | 26, -0.15 | 5, -0.02 |
| 67.0 | A | 40, -0.76 | 28, -0.46 | 10, -0.05 | 3, -0.01 |
| 68.9 | A | 42, -0.85 | 5, -0.08 | 30, -0.17 | 5, -0.01 |
| 70.6 | A | 47, -0.98 | 12, -0.22 | 10, -0.06 | 1, 0.00 |
| 70.9 | A | 49, -1.02 | 14, -0.22 | 9, -0.05 | 8, -0.03 |
| 72.2 | A | 56, -1.08 | 7, -0.12 | 8, -0.05 | 4, -0.01 |
| 74.5 | A | 36, -0.81 | 19, -0.35 | 10, -0.06 | 3, -0.01 |
| 75.6 | A | 36, -0.82 | 20, -0.36 | 7, -0.05 | 5, -0.02 |
| 76.8 | A | 40, -0.90 | 8, -0.27* | 22, -0.15 | 7, -0.02 |
| 77.2 | A | 35, -0.74 | 27, -0.37* | 18, -0.10 | 0, 0.00 |
| 79.4 | A | 44, -1.00 | 17, -0.31 | 10, -0.07 | 5, -0.02 |
| 81.3 | A | 38, -0.96 | 28, -0.56 | 8, -0.05 | 1, 0.00 |
| 82.5 | A | 37, -0.88 | 10, -0.18 | 23, -0.16 | 2, -0.01 |
| 83.5 | A | 35, -0.85 | 15, -0.32 | 18, -0.12 | 9, -0.04 |
| 84.8 | A | 34, -0.83 | 18, -0.40 | 15, -0.12 | 1, -0.01 |
| 85.0 | A | 47, -1.22 | 17, -0.29 | 10, -0.06 | 3, -0.01 |
| 86.0 | A | 42, -1.00 | 20, -0.32 | 7, -0.05 | 4, -0.02 |
| 88.2 | A | 46, -1.26 | 3, -0.06 | 34, -0.26 | 2, -0.01 |
| 89.9 | A | 67, -1.69 | 5, -0.13 | 6, -0.04 | 0, 0.00 |
| 90.7 | A | 51, -1.43 | 10, -0.21 | 15, -0.11 | 1, 0.00 |
| 91.3 | A | 53, -1.32 | 13, -0.24 | 8, -0.06 | 2, -0.01 |
| 93.6 | A | 60, -1.54 | 5, -0.12 | 11, -0.09 | 7, -0.03 |
| 95.0 | A | 50, -1.36 | 7, -0.17 | 4, -0.03 | 15, -0.06 |
| 95.5 | A | 47, -1.20 | 8, -0.17 | 15, -0.12 | 0, 0.00 |
| 96.5 | A | 43, -1.22 | 18, -0.42 | 3, -0.02 | 5, -0.02 |
| 98.9 | A | 46, -1.31 | 14, -0.30 | 6, -0.05 | 4, -0.02 |
| 100.4 | A | 39, -1.14 | 21, -0.51 | 15, -0.12 | 1, -0.01 |
| 101.4 | A | 52, -1.52 | 11, -0.27 | 1, -0.01 | 2, -0.01 |
| 104.2 | A | 43, -1.29 | 17, -0.42 | 4, -0.04 | 0, 0.00 |
| 105.9 | A | 52, -1.69 | 19, -0.51 | 5, -0.04 | 3, -0.01 |
| 107.5 | A | 52, -1.56 | 8, -0.21 | 11, -0.10 | 0, 0.00 |
| 108.3 | A | 35, -1.11 | 25, -0.67 | 1, -0.01 | 3, -0.01 |
| 109.5 | A | 37, -1.44* | 23, -0.63 | 5, -0.04 | 1, 0.00 |
| 110.9 | A | 74, -2.17* | 6, -0.08* | 1, -0.01 | 2, -0.01 |
| 111.3 | A | 50, -1.66 | 22, -0.80* | 4, -0.03 | 1, -0.01 |
| 111.8 | A | 45, -1.36 | 20, -0.34 | 1, -0.01 | 1, -0.01 |
| 114.1 | A | 42, -1.49 | 11, -0.31 | 1, -0.01 | 0, 0.00 |
| 114.7 | A | 50, -1.58 | 21, -0.57 | 3, -0.03 | 1, -0.01 |
| 116.2 | A | 37, -1.39 | 36, -0.94 | 4, -0.04 | 1, -0.01 |
| 117.1 | A | 56, -1.70 | 7, -0.19 | 1, -0.01 | 1, -0.01 |
| 119.5 | A | 51, -1.80 | 19, -0.48 | 1, -0.01 | 1, -0.01 |
| 120.9 | A | 68, -2.37 | 10, -0.17* | 1, -0.01 | 1, 0.00 |
| 121.2 | A | 50, -1.94 | 22, -0.78* | 1, -0.01 | 1, -0.01 |
| 123.1 | A | 45, -1.43 | 26, -0.64 | 1, -0.01 | 3, -0.02 |
| 124.1 | A | 48, -1.56 | 9, -0.24 | 1, -0.01 | 0, 0.00 |
| 129.1 | A | 69, -2.57 | 5, -0.22* | 1, -0.02 | 0, 0.00 |
| 129.4 | A | 62, -2.30 | 14, -0.35* | 1, -0.01 | 0, 0.00 |
| 131.5 | A | 64, -2.50 | 17, -0.51 | 1, -0.01 | 1, -0.01 |
| 134.8 | A | 70, -2.48 | 17, -0.49 | 0, 0.00 | 0, 0.00 |
| 138.7 | A | 79, -3.21 | 9, -0.37 | 1, -0.02 | 1, -0.01 |
| 140.5 | A | 58, -2.41* | 26, -0.76 | 0, 0.00 | 1, -0.01 |
| 141.7 | A | 77, -2.86 | 6, -0.17 | 0, 0.00 | 2, -0.01 |
| 145.7 | A | 83, -3.45 | 3, -0.11 | 2, -0.03 | 0, 0.00 |
| 148.7 | A | 62, -2.58 | 23, -0.75 | 0, 0.00 | 0, 0.00 |
| 149.2 | A | 76, -3.23 | 13, -0.61* | 2, -0.03 | 1, -0.01 |
| 150.1 | A | 47, -2.24 | 39, -1.19* | 1, -0.01 | 1, -0.01 |
| 151.6 | A | 65, -2.61 | 29, -0.97 | 1, -0.01 | 0, 0.00 |
| 154.5 | A | 89, -3.95 | 2, -0.08 | 0, 0.00 | 0, 0.00 |
| 156.6 | A | 66, -2.82 | 20, -0.68 | 1, -0.01 | 0, 0.00 |
| 160.1 | A | 82, -3.74 | 1, -0.04 | 0, 0.00 | 1, -0.01 |
| 162.8 | A | 77, -3.55 | 6, -0.21 | 0, 0.00 | 1, -0.01 |
| 164.1 | A | 87, -4.06 | 2, -0.08 | 1, -0.01 | 2, -0.01 |
| 165.7 | A | 78, -3.68 | 5, -0.16 | 1, -0.01 | 0, 0.00 |
| 169.4 | A | 78, -3.66 | 15, -0.53 | 1, -0.01 | 2, -0.02 |
| 169.6 | A | 83, -4.04 | 3, -0.10 | 0, 0.00 | 0, 0.00 |
| 172.8 | A | 89, -4.38 | 3, -0.10 | 0, -0.01 | 0, 0.00 |
| 174.1 | A | 84, -4.13 | 3, -0.12 | 1, -0.02 | 0, 0.00 |
| 175.1 | A | 82, -4.15 | 3, -0.12 | 1, -0.01 | 0, 0.00 |
| 176.2 | A | 95, -4.69 | 3, -0.11 | 0, 0.00 | 0, 0.00 |
| 183.6 | A | 78, -4.05 | 14, -0.56 | 0, -0.01 | 0, 0.00 |
| 189.5 | A | 86, -4.64 | 1, -0.02 | 1, -0.02 | 1, -0.01 |
| 190.5 | A | 90, -4.86 | 1, -0.02 | 0, 0.00 | 1, -0.01 |
| 194.8 | A | 87, -4.81 | 1, -0.05 | 0, -0.01 | 1, -0.01 |
| 196.2 | A | 82, -4.65 | 6, -0.23 | 0, 0.00 | 0, 0.00 |
| 196.5 | A | 82, -4.55 | 4, -0.15 | 0, -0.01 | 3, -0.02 |
| 202.7 | A | 93, -5.36 | 0, -0.02 | 0, -0.01 | 1, -0.01 |
| 206.8 | A | 79, -4.77 | 0, -0.02 | 0, 0.00 | 1, -0.01 |
| 208.3 | A | 86, -5.01 | 1, -0.06 | 0, -0.01 | 0, 0.00 |
| 210.9 | A | 83, -5.00 | 1, -0.04 | 0, 0.00 | 6, -0.06 |
| 213.7 | A | 82, -5.01 | 1, -0.03 | 0, 0.00 | 0, 0.00 |
| 215.6 | A | 76, -4.61 | 1, -0.06 | 0, 0.00 | 0, 0.00 |
| 218.1 | A | 77, -4.76 | 1, -0.07 | 0, 0.00 | 0, 0.00 |
| 219.7 | A | 82, -5.08 | 1, -0.04 | 0, -0.01 | 1, -0.02 |
| 221.7 | A | 76, -4.81 | 3, -0.15 | 0, 0.00 | 0, 0.00 |
| 239.2 | A | 88, -6.01 | 0, -0.02 | 0, 0.00 | 0, 0.00 |
| 246.2 | A | 93, -6.50 | 0, 0.00 | 0, 0.00 | 0, 0.00 |
| 249.2 | A | 85, -5.98 | 1, -0.06 | 0, 0.00 | 10, -0.12 |
| 254.9 | A | 90, -6.52 | 0, 0.00 | 1, -0.01 | 0, -0.01 |
| 265.1 | A | 90, -6.80 | 1, -0.07 | 0, 0.00 | 1, -0.02 |
| 290.1 | A | 84, -7.27 | 0, -0.01 | 0, 0.00 | 6, -0.09 |
| 292.0 | A | 76, -5.94 | 0, -0.01 | 0, 0.00 | 12, -0.16 |
| 298.0 | A | 69, -5.90 | 0, 0.00 | 0, 0.00 | 0, -0.01 |
| 298.6 | A | 73, -6.09 | 0, 0.00 | 0, 0.00 | 1, -0.01 |
| 305.1 | A | 70, -6.03 | 0, 0.00 | 0, 0.00 | 0, 0.00 |
| 306.9 | A | 72, -6.22 | 0, 0.00 | 0, 0.00 | 2, -0.03 |
| 313.8 | A | 71, -6.30 | 0, 0.00 | 0, 0.00 | 0, -0.01 |
| 314.2 | A | 70, -6.25 | 0, 0.00 | 0, 0.00 | 0, -0.01 |
| 315.6 | A | 70, -6.35 | 0, 0.00 | 0, 0.00 | 0, -0.01 |
| 316.2 | A | 70, -6.24 | 0, 0.00 | 0, 0.00 | 2, -0.03 |
| 326.6 | A | 67, -6.18 | 0, 0.00 | 0, 0.00 | 0, -0.01 |
| 330.4 | A | 67, -6.30 | 0, 0.00 | 0, 0.00 | 1, -0.02 |
| 332.2 | A | 71, -6.70 | 0, 0.00 | 0, 0.00 | 0, 0.00 |
| 334.6 | A | 78, -7.55 | 0, -0.02 | 0, 0.00 | 0, 0.00 |
| 335.5 | A | 79, -7.40 | 0, 0.00 | 0, 0.00 | 0, 0.00 |
| 335.9 | A | 77, -7.35 | 0, 0.00 | 0, 0.00 | 0, 0.00 |
| 336.9 | A | 76, -7.23 | 0, -0.01 | 0, 0.00 | 0, 0.00 |
| 339.4 | A | 74, -7.15 | 0, 0.00 | 0, 0.00 | 0, 0.00 |
| 341.8 | A | 80, -7.74 | 0, -0.01 | 0, 0.00 | 0, 0.00 |
| 343.2 | A | 79, -7.71 | 0, -0.01 | 0, 0.00 | 0, 0.00 |
| 344.0 | A | 78, -7.64 | 0, 0.00 | 0, 0.00 | 0, 0.00 |
| 346.5 | A | 73, -7.13 | 0, 0.00 | 0, 0.00 | 0, 0.00 |
| 347.7 | A | 79, -7.80 | 0, 0.00 | 0, 0.00 | 0, 0.00 |
| 348.7 | A | 78, -7.66 | 0, 0.00 | 0, 0.00 | 1, -0.01 |
| 356.2 | A | 77, -7.79 | 0, 0.00 | 0, 0.00 | 0, 0.00 |
| 358.3 | A | 78, -7.88 | 0, 0.00 | 0, 0.00 | 0, 0.00 |
| 363.1 | A | 79, -8.16 | 0, 0.00 | 0, 0.00 | 0, 0.00 |
| 388.7 | A | 72, -7.91 | 0, 0.00 | 0, 0.00 | 0, 0.00 |
| 392.2 | A | 73, -8.11 | 0, 0.00 | 0, 0.00 | 0, 0.00 |
| 394.7 | A | 74, -8.29 | 0, 0.00 | 0, 0.00 | 0, -0.01 |
| 395.6 | A | 73, -8.15 | 0, 0.00 | 0, 0.00 | 1, -0.01 |
| 398.5 | A | 74, -8.29 | 0, 0.00 | 0, 0.00 | 0, 0.00 |
| 403.3 | A | 73, -8.36 | 0, 0.00 | 0, 0.00 | 0, 0.00 |
| 409.1 | A | 74, -8.60 | 0, 0.00 | 0, 0.00 | 0, 0.00 |
| 417.6 | A | 74, -8.70 | 0, -0.01 | 0, 0.00 | 0, 0.00 |
| 432.7 | A | 73, -8.99 | 0, 0.00 | 0, 0.00 | 0, 0.00 |
| 434.9 | A | 73, -8.97 | 0, 0.00 | 0, 0.00 | 0, 0.00 |
| 441.1 | A | 72, -9.07 | 0, 0.00 | 0, 0.00 | 0, 0.00 |
| 445.6 | A | 95, -12.00 | 0, 0.00 | 0, 0.00 | 0, 0.00 |
| 449.1 | A | 75, -9.46 | 0, 0.00 | 0, 0.00 | 0, 0.00 |
| 472.7 | A | 100, -13.43 | 0, 0.00 | 0, 0.00 | 0, 0.00 |
| 473.7 | A | 100, -13.44 | 0, 0.00 | 0, 0.00 | 0, 0.00 |
| 474.5 | A | 100, -13.47 | 0, 0.00 | 0, 0.00 | 0, 0.00 |
| 474.7 | A | 99, -13.44 | 0, 0.00 | 0, 0.00 | 0, 0.00 |
| 484.5 | A | 99, -13.61 | 0, 0.00 | 0, 0.00 | 0, 0.00 |
| 485.1 | A | 98, -13.60 | 0, 0.00 | 0, 0.00 | 0, 0.00 |
| 486.4 | A | 98, -13.58 | 0, 0.00 | 0, 0.00 | 0, 0.00 |
| 487.4 | A | 100, -13.82 | 0, 0.00 | 0, 0.00 | 0, 0.00 |
| 488.3 | A | 100, -13.85 | 0, 0.00 | 0, 0.00 | 0, 0.00 |
| 491.1 | A | 99, -13.90 | 0, 0.00 | 0, 0.00 | 0, 0.00 |

For a small change of mass, or a mode that the element dominates, and unless the mode mixes with a near one of its own symmetry, a shift is close to ω[√(1 − s(1 − m/m′)) − 1], where m and m′ are the two masses and s is the element's share of the kinetic energy. That is exact for a diatomic molecule, and for any mode to first order in the change of mass. For the mode at 491 cm⁻¹ (A) with ³⁴S that is 491.1 × [√(1 − 0.994 × 0.0562) − 1] = -13.90 cm⁻¹, against -13.90 from the whole matrix. The shifts are harmonic, and leave out the change of volume and the disorder of a mixture of isotopes.

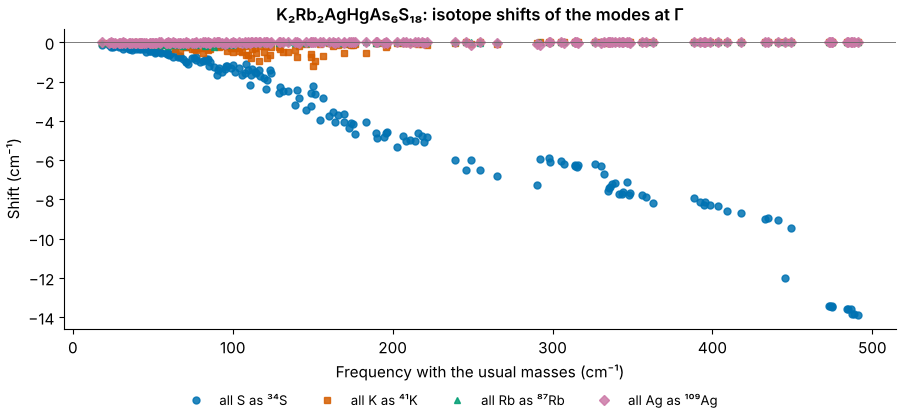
How far each real mode at Γ of ordering F1-1 (P1) moves when all atoms of one element are given another isotope's mass.

## Ordering F1-16 (P1)

It stands for 20% of the polymorph at 300 K. Its modes are its own, so what follows isn't averaged with other orderings.

The modes are from r²SCAN+rVV10, in our DFT code.

Changing an isotope changes the masses and leaves the force constants alone, so the shifts show which atoms each line belongs to. The dynamical matrix was built again from the force constants that were calculated for the vibrations at Γ, with each of the elements below in turn given another mass, and modes were paired by the overlap of their eigenvectors. A star marks a pair whose squared overlap is under 0.7, where the new mass mixes neighbouring modes and the shift means little. The masses are physical constants.

| Element | Usual mass (amu) | Substituted mass (amu) |
| --- | --- | --- |
| S | 32.060 | 33.968 |
| K | 39.098 | 40.962 |
| Rb | 85.468 | 86.909 |
| Ag | 107.868 | 108.905 |

| cm⁻¹ | Symmetry | S's share (%), and shift with ³⁴S (cm⁻¹) | K's share (%), and shift with ⁴¹K (cm⁻¹) | Rb's share (%), and shift with ⁸⁷Rb (cm⁻¹) | Ag's share (%), and shift with ¹⁰⁹Ag (cm⁻¹) |
| --- | --- | --- | --- | --- | --- |
| 15.6 | A | 37, -0.17 | 6, -0.02 | 17, -0.02 | 9, -0.01 |
| 21.5 | A | 36, -0.23 | 5, -0.02 | 12, -0.02 | 13, -0.01 |
| 23.2 | A | 28, -0.19 | 3, -0.02 | 10, -0.02 | 5, -0.01 |
| 24.7 | A | 29, -0.21 | 4, -0.03 | 9, -0.02 | 4, -0.01 |
| 26.0 | A | 27, -0.21 | 8, -0.05 | 19, -0.04 | 16, -0.02 |
| 28.6 | A | 27, -0.23 | 2, -0.01 | 29, -0.07 | 12, -0.02 |
| 29.8 | A | 27, -0.24 | 4, -0.03 | 16, -0.04 | 13, -0.02 |
| 30.6 | A | 25, -0.23 | 6, -0.04 | 6, -0.01 | 24, -0.04 |
| 32.7 | A | 29, -0.28 | 7, -0.06 | 3, -0.01 | 20, -0.03 |
| 33.0 | A | 25, -0.24 | 2, -0.02 | 19, -0.05 | 4, -0.01 |
| 35.4 | A | 34, -0.35 | 3, -0.03 | 12, -0.04 | 17, -0.03 |
| 36.0 | A | 34, -0.36 | 4, -0.03 | 14, -0.04 | 12, -0.02 |
| 38.0 | A | 34, -0.39 | 8, -0.08 | 11, -0.04 | 8, -0.01 |
| 38.8 | A | 16, -0.18 | 8, -0.07 | 22, -0.07 | 16, -0.03 |
| 40.2 | A | 30, -0.36 | 6, -0.06 | 9, -0.03 | 17, -0.03 |
| 41.3 | A | 28, -0.33 | 4, -0.04 | 20, -0.07 | 21, -0.04 |
| 42.0 | A | 28, -0.35 | 8, -0.08 | 9, -0.03 | 9, -0.02 |
| 43.0 | A | 27, -0.33 | 3, -0.04 | 23, -0.08 | 17, -0.03 |
| 43.6 | A | 31, -0.39 | 6, -0.06 | 14, -0.05 | 7, -0.02 |
| 45.5 | A | 28, -0.37 | 1, -0.01 | 25, -0.09 | 16, -0.03 |
| 46.2 | A | 30, -0.41 | 16, -0.19 | 9, -0.04 | 11, -0.03 |
| 47.8 | A | 37, -0.53 | 11, -0.12 | 9, -0.04 | 4, -0.01 |
| 48.4 | A | 27, -0.39 | 6, -0.07 | 16, -0.06 | 15, -0.03 |
| 49.4 | A | 29, -0.43 | 20, -0.25 | 20, -0.08 | 3, -0.01 |
| 51.1 | A | 30, -0.45 | 16, -0.22 | 19, -0.08 | 12, -0.03 |
| 51.5 | A | 29, -0.43 | 19, -0.18 | 14, -0.06 | 12, -0.03 |
| 52.2 | A | 34, -0.52 | 18, -0.21 | 7, -0.03 | 9, -0.02 |
| 54.1 | A | 29, -0.46 | 23, -0.29 | 22, -0.10 | 2, -0.01 |
| 55.2 | A | 26, -0.42 | 18, -0.24 | 27, -0.13 | 5, -0.01 |
| 57.2 | A | 30, -0.51 | 8, -0.11 | 24, -0.12 | 4, -0.01 |
| 58.2 | A | 29, -0.51 | 7, -0.10 | 39, -0.19 | 6, -0.02 |
| 58.6 | A | 32, -0.55 | 7, -0.10 | 21, -0.10 | 5, -0.01 |
| 59.2 | A | 32, -0.58 | 11, -0.20 | 14, -0.07 | 3, -0.01 |
| 59.8 | A | 31, -0.53 | 22, -0.25 | 15, -0.08 | 8, -0.02 |
| 60.8 | A | 31, -0.56 | 6, -0.08 | 23, -0.12 | 8, -0.02 |
| 61.8 | A | 28, -0.52 | 13, -0.17 | 25, -0.13 | 4, -0.01 |
| 63.2 | A | 44, -0.80 | 5, -0.08 | 17, -0.09 | 1, 0.00 |
| 64.1 | A | 21, -0.39 | 15, -0.22 | 42, -0.23 | 5, -0.02 |
| 65.7 | A | 34, -0.65 | 7, -0.11 | 29, -0.16 | 4, -0.01 |
| 67.7 | A | 43, -0.87 | 8, -0.12 | 10, -0.06 | 4, -0.01 |
| 68.3 | A | 32, -0.68 | 14, -0.21 | 29, -0.17 | 1, 0.00 |
| 69.3 | A | 46, -0.96 | 5, -0.07 | 16, -0.09 | 4, -0.01 |
| 71.1 | A | 42, -0.78 | 12, -0.20 | 26, -0.15 | 2, -0.01 |
| 71.5 | A | 46, -0.94 | 9, -0.16 | 9, -0.05 | 9, -0.03 |
| 72.6 | A | 53, -1.12 | 15, -0.27 | 11, -0.06 | 1, 0.00 |
| 73.7 | A | 34, -0.76 | 12, -0.22 | 22, -0.14 | 3, -0.01 |
| 74.1 | A | 35, -0.71 | 8, -0.12 | 17, -0.10 | 6, -0.02 |
| 76.8 | A | 32, -0.72 | 10, -0.18 | 26, -0.16 | 4, -0.02 |
| 77.6 | A | 46, -1.02 | 21, -0.38 | 11, -0.07 | 3, -0.01 |
| 79.4 | A | 43, -0.99 | 7, -0.12 | 17, -0.11 | 6, -0.02 |
| 80.8 | A | 44, -1.04 | 6, -0.12 | 11, -0.08 | 3, -0.01 |
| 82.1 | A | 45, -1.07 | 7, -0.14 | 15, -0.10 | 5, -0.02 |
| 83.5 | A | 45, -1.10 | 4, -0.09 | 21, -0.15 | 3, -0.01 |
| 85.1 | A | 38, -0.93 | 8, -0.17 | 18, -0.13 | 6, -0.02 |
| 86.4 | A | 39, -1.02 | 6, -0.13 | 29, -0.19 | 2, -0.01 |
| 88.0 | A | 68, -1.71 | 5, -0.12 | 3, -0.02 | 1, 0.00 |
| 88.8 | A | 49, -1.28 | 15, -0.31 | 23, -0.17 | 1, 0.00 |
| 90.2 | A | 62, -1.59 | 4, -0.09 | 5, -0.03 | 3, -0.01 |
| 91.8 | A | 47, -1.27 | 18, -0.38 | 4, -0.03 | 4, -0.02 |
| 93.3 | A | 54, -1.49 | 6, -0.14 | 7, -0.06 | 3, -0.01 |
| 94.1 | A | 37, -0.98 | 18, -0.44 | 11, -0.08 | 9, -0.04 |
| 96.1 | A | 40, -1.10 | 14, -0.30 | 6, -0.05 | 13, -0.06 |
| 97.0 | A | 43, -1.16 | 12, -0.24 | 15, -0.12 | 3, -0.01 |
| 99.6 | A | 54, -1.54 | 6, -0.15 | 9, -0.07 | 3, -0.01 |
| 101.0 | A | 47, -1.37 | 14, -0.38 | 3, -0.02 | 3, -0.02 |
| 102.0 | A | 47, -1.40 | 24, -0.54 | 4, -0.03 | 1, 0.00 |
| 104.1 | A | 44, -1.36 | 16, -0.47 | 12, -0.10 | 1, -0.01 |
| 105.3 | A | 37, -1.17 | 16, -0.41 | 5, -0.04 | 1, 0.00 |
| 107.5 | A | 50, -1.85* | 26, -0.65 | 3, -0.03 | 1, -0.01 |
| 107.8 | A | 55, -1.50* | 17, -0.42 | 2, -0.01 | 2, -0.01 |
| 109.1 | A | 44, -1.29 | 18, -0.42 | 3, -0.03 | 3, -0.01 |
| 110.6 | A | 37, -1.24 | 16, -0.49 | 1, -0.01 | 2, -0.01 |
| 111.9 | A | 47, -1.53 | 11, -0.14 | 5, -0.05 | 1, -0.01 |
| 112.3 | A | 41, -1.34 | 29, -0.87* | 2, -0.02 | 1, 0.00 |
| 114.1 | A | 52, -1.73 | 15, -0.41 | 2, -0.02 | 1, -0.01 |
| 115.4 | A | 53, -1.91 | 23, -0.57 | 3, -0.03 | 1, 0.00 |
| 116.5 | A | 55, -1.65 | 6, -0.16 | 3, -0.03 | 0, 0.00 |
| 118.2 | A | 56, -1.88 | 6, -0.14 | 13, -0.13 | 1, 0.00 |
| 120.0 | A | 52, -2.12 | 11, -0.30 | 2, -0.02 | 2, -0.01 |
| 120.7 | A | 59, -1.89 | 21, -0.67 | 2, -0.01 | 1, 0.00 |
| 121.5 | A | 58, -2.03 | 10, -0.34 | 2, -0.02 | 1, 0.00 |
| 123.2 | A | 48, -1.67 | 31, -0.78 | 3, -0.03 | 1, -0.01 |
| 124.5 | A | 44, -1.53 | 32, -0.90 | 5, -0.05 | 1, -0.01 |
| 125.9 | A | 44, -1.70 | 6, -0.16 | 2, -0.02 | 0, 0.00 |
| 127.6 | A | 62, -2.12 | 5, -0.15 | 2, -0.02 | 0, 0.00 |
| 129.8 | A | 83, -2.98 | 3, -0.09 | 2, -0.02 | 0, 0.00 |
| 131.6 | A | 72, -2.63 | 8, -0.24 | 2, -0.02 | 1, -0.01 |
| 134.5 | A | 69, -2.60 | 12, -0.36 | 3, -0.03 | 1, -0.01 |
| 140.2 | A | 80, -3.17 | 11, -0.36 | 1, -0.01 | 1, -0.01 |
| 141.4 | A | 80, -3.23 | 5, -0.16 | 1, -0.01 | 1, -0.01 |
| 145.4 | A | 71, -2.99 | 12, -0.41 | 2, -0.03 | 0, 0.00 |
| 146.9 | A | 79, -3.28 | 7, -0.21 | 1, -0.01 | 1, 0.00 |
| 148.5 | A | 71, -3.05 | 20, -0.69 | 1, -0.01 | 1, -0.01 |
| 150.1 | A | 69, -3.01 | 26, -0.91 | 0, 0.00 | 1, 0.00 |
| 151.6 | A | 49, -2.09 | 35, -1.12 | 1, -0.01 | 1, -0.01 |
| 154.0 | A | 90, -3.93 | 4, -0.14 | 0, 0.00 | 0, 0.00 |
| 155.2 | A | 64, -2.72 | 19, -0.61 | 2, -0.02 | 0, 0.00 |
| 160.2 | A | 79, -3.63 | 1, -0.05 | 0, 0.00 | 1, -0.01 |
| 162.3 | A | 78, -3.57 | 4, -0.14 | 1, -0.01 | 1, -0.01 |
| 164.0 | A | 88, -4.13 | 1, -0.02 | 1, -0.01 | 1, -0.01 |
| 165.0 | A | 84, -3.91 | 4, -0.15 | 0, 0.00 | 1, -0.01 |
| 167.8 | A | 80, -3.81 | 2, -0.06 | 0, -0.01 | 0, 0.00 |
| 169.5 | A | 77, -3.68 | 16, -0.58 | 0, 0.00 | 2, -0.02 |
| 171.8 | A | 90, -4.35 | 2, -0.07 | 1, -0.01 | 0, 0.00 |
| 173.8 | A | 85, -4.49* | 3, -0.14 | 1, -0.01 | 0, 0.00 |
| 174.3 | A | 94, -4.38* | 2, -0.05 | 1, -0.01 | 0, 0.00 |
| 175.4 | A | 80, -4.00 | 4, -0.16 | 0, -0.01 | 0, 0.00 |
| 178.9 | A | 80, -4.08 | 3, -0.13 | 3, -0.04 | 0, 0.00 |
| 189.8 | A | 90, -4.85 | 0, -0.02 | 0, 0.00 | 0, 0.00 |
| 193.2 | A | 85, -4.68 | 2, -0.09 | 0, 0.00 | 3, -0.03 |
| 194.4 | A | 85, -4.68 | 3, -0.12 | 0, 0.00 | 0, 0.00 |
| 195.3 | A | 84, -4.65 | 4, -0.17 | 0, 0.00 | 0, 0.00 |
| 197.7 | A | 81, -4.56 | 4, -0.19 | 1, -0.01 | 2, -0.02 |
| 203.3 | A | 91, -5.27 | 2, -0.08 | 0, 0.00 | 0, 0.00 |
| 206.0 | A | 76, -4.48 | 0, -0.02 | 0, 0.00 | 0, 0.00 |
| 208.4 | A | 89, -5.27 | 2, -0.11 | 0, 0.00 | 0, 0.00 |
| 210.9 | A | 82, -4.93 | 1, -0.04 | 0, 0.00 | 2, -0.02 |
| 212.0 | A | 84, -5.08 | 1, -0.03 | 0, 0.00 | 5, -0.05 |
| 215.7 | A | 75, -4.61 | 0, -0.02 | 0, -0.01 | 0, 0.00 |
| 217.1 | A | 78, -4.81 | 1, -0.04 | 0, 0.00 | 0, 0.00 |
| 219.2 | A | 82, -5.10 | 0, -0.02 | 1, -0.01 | 2, -0.02 |
| 222.7 | A | 76, -4.82 | 4, -0.18 | 0, 0.00 | 0, 0.00 |
| 233.4 | A | 89, -5.95 | 0, -0.01 | 0, 0.00 | 0, 0.00 |
| 242.0 | A | 93, -6.41 | 0, -0.01 | 0, 0.00 | 0, 0.00 |
| 248.8 | A | 88, -6.22 | 0, -0.02 | 0, -0.01 | 2, -0.03 |
| 251.8 | A | 86, -6.14 | 1, -0.04 | 0, -0.01 | 8, -0.09 |
| 266.0 | A | 90, -6.85 | 1, -0.07 | 0, 0.00 | 1, -0.01 |
| 291.1 | A | 71, -6.27 | 0, -0.01 | 0, 0.00 | 15, -0.21 |
| 293.6 | A | 89, -6.97 | 0, -0.02 | 0, 0.00 | 3, -0.03 |
| 298.1 | A | 73, -6.13 | 0, 0.00 | 0, 0.00 | 0, 0.00 |
| 298.8 | A | 68, -5.79 | 0, -0.01 | 0, 0.00 | 1, -0.01 |
| 304.4 | A | 69, -5.98 | 0, 0.00 | 0, 0.00 | 0, 0.00 |
| 308.7 | A | 71, -6.22 | 0, 0.00 | 0, 0.00 | 2, -0.03 |
| 313.0 | A | 70, -6.23 | 0, 0.00 | 0, 0.00 | 0, 0.00 |
| 313.9 | A | 71, -6.35 | 0, 0.00 | 0, 0.00 | 2, -0.03 |
| 315.0 | A | 70, -6.30 | 0, 0.00 | 0, 0.00 | 0, 0.00 |
| 315.8 | A | 69, -6.13 | 0, 0.00 | 0, 0.00 | 2, -0.02 |
| 326.8 | A | 67, -6.23 | 0, 0.00 | 0, 0.00 | 1, -0.01 |
| 330.0 | A | 70, -6.58 | 0, 0.00 | 0, 0.00 | 0, -0.01 |
| 331.7 | A | 68, -6.37 | 0, 0.00 | 0, 0.00 | 1, -0.01 |
| 333.2 | A | 76, -7.21 | 0, -0.01 | 0, 0.00 | 0, 0.00 |
| 334.5 | A | 77, -7.26 | 0, 0.00 | 0, 0.00 | 0, 0.00 |
| 335.3 | A | 77, -7.37 | 0, -0.01 | 0, 0.00 | 0, 0.00 |
| 336.4 | A | 75, -7.17 | 0, 0.00 | 0, 0.00 | 0, 0.00 |
| 338.8 | A | 75, -7.19 | 0, 0.00 | 0, 0.00 | 0, 0.00 |
| 340.7 | A | 80, -7.72 | 0, 0.00 | 0, 0.00 | 0, 0.00 |
| 344.0 | A | 77, -7.51 | 0, 0.00 | 0, 0.00 | 0, 0.00 |
| 344.9 | A | 78, -7.61 | 0, 0.00 | 0, 0.00 | 0, 0.00 |
| 346.6 | A | 80, -7.90 | 0, 0.00 | 0, 0.00 | 0, 0.00 |
| 348.0 | A | 80, -7.84 | 0, -0.01 | 0, 0.00 | 0, 0.00 |
| 349.4 | A | 78, -7.74 | 0, -0.01 | 0, 0.00 | 1, -0.02 |
| 357.2 | A | 77, -7.82 | 0, 0.00 | 0, 0.00 | 0, 0.00 |
| 357.8 | A | 78, -7.86 | 0, 0.00 | 0, 0.00 | 0, 0.00 |
| 363.5 | A | 79, -8.16 | 0, 0.00 | 0, 0.00 | 0, 0.00 |
| 386.5 | A | 72, -7.86 | 0, 0.00 | 0, 0.00 | 0, 0.00 |
| 391.7 | A | 73, -8.15 | 0, -0.01 | 0, 0.00 | 0, 0.00 |
| 393.9 | A | 74, -8.27 | 0, 0.00 | 0, 0.00 | 0, -0.01 |
| 395.1 | A | 73, -8.14 | 0, 0.00 | 0, 0.00 | 1, -0.01 |
| 398.0 | A | 74, -8.38 | 0, 0.00 | 0, 0.00 | 0, 0.00 |
| 403.3 | A | 73, -8.31 | 0, 0.00 | 0, 0.00 | 0, 0.00 |
| 409.4 | A | 74, -8.63 | 0, 0.00 | 0, 0.00 | 0, 0.00 |
| 416.7 | A | 74, -8.69 | 0, -0.01 | 0, 0.00 | 0, 0.00 |
| 434.7 | A | 73, -9.04 | 0, 0.00 | 0, 0.00 | 0, 0.00 |
| 437.9 | A | 73, -9.07 | 0, 0.00 | 0, 0.00 | 0, 0.00 |
| 440.3 | A | 73, -9.12 | 0, 0.00 | 0, 0.00 | 0, 0.00 |
| 444.4 | A | 74, -9.85 | 0, 0.00 | 0, 0.00 | 0, 0.00 |
| 447.7 | A | 94, -11.46 | 0, 0.00 | 0, 0.00 | 0, 0.00 |
| 470.2 | A | 100, -13.35 | 0, 0.00 | 0, 0.00 | 0, 0.00 |
| 472.0 | A | 100, -13.39 | 0, 0.00 | 0, 0.00 | 0, 0.00 |
| 473.1 | A | 100, -13.43 | 0, 0.00 | 0, 0.00 | 0, 0.00 |
| 475.0 | A | 99, -13.45 | 0, 0.00 | 0, 0.00 | 0, 0.00 |
| 482.1 | A | 98, -13.50 | 0, 0.00 | 0, 0.00 | 0, 0.00 |
| 484.6 | A | 98, -13.56 | 0, 0.00 | 0, 0.00 | 0, 0.00 |
| 485.4 | A | 98, -13.58 | 0, 0.00 | 0, 0.00 | 0, 0.00 |
| 487.9 | A | 99, -13.82 | 0, 0.00 | 0, 0.00 | 0, 0.00 |
| 490.0 | A | 100, -13.91 | 0, 0.00 | 0, 0.00 | 0, 0.00 |
| 491.4 | A | 99, -13.91 | 0, 0.00 | 0, 0.00 | 0, 0.00 |

For a small change of mass, or a mode that the element dominates, and unless the mode mixes with a near one of its own symmetry, a shift is close to ω[√(1 − s(1 − m/m′)) − 1], where m and m′ are the two masses and s is the element's share of the kinetic energy. That is exact for a diatomic molecule, and for any mode to first order in the change of mass. For the mode at 490 cm⁻¹ (A) with ³⁴S that is 490.0 × [√(1 − 0.997 × 0.0562) − 1] = -13.91 cm⁻¹, against -13.91 from the whole matrix. The shifts are harmonic, and leave out the change of volume and the disorder of a mixture of isotopes.

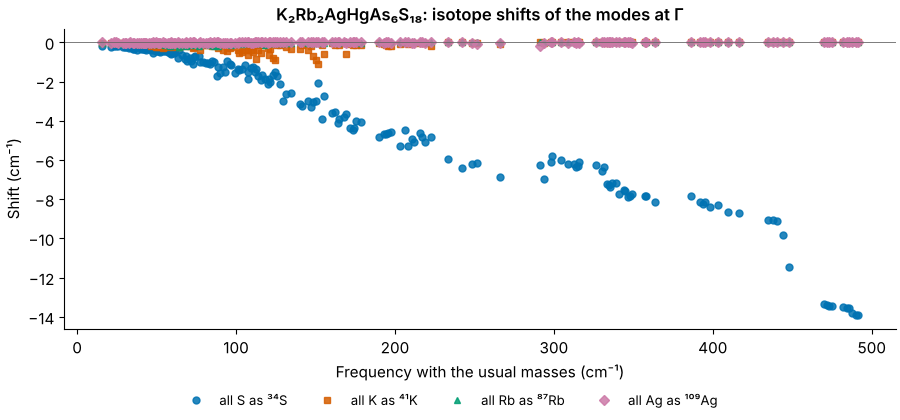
How far each real mode at Γ of ordering F1-16 (P1) moves when all atoms of one element are given another isotope's mass.
